# Valence photoemission: KAsPo3, polymorph S1

The nominal charges in KAsPo3 are K +1, As +5 and Po -2.

An X-ray ejects a valence electron from close to a nucleus, where its orbital is much as in the free atom. So the spectrum is the density of filled states, with each element's s, p, d and f parts weighted by that atomic shell's cross-section: I(E) = Σ (σ/s) × D(E), with s the share that is explained below. The weights fall at different rates as the photons harden, so two photon energies tell the orbitals apart.

The states are from r²SCAN, at a cutoff of 500 eV, on the structure that r²SCAN+rVV10 relaxed, and are repeated in LAK, a meta-GGA of another design, for an error bar. Their energies are Kohn–Sham levels, which put localised bands at too small a binding energy. Spin–orbit splitting, satellites, lifetimes and the angle of emission are left out. Spectra are broadened to 0.6 eV at half height.

A cross-section is for a whole electron, while D(E) counts only the part of each state that lies inside the atoms' spheres. So each cross-section is divided by the share of the free atom's orbital that lies inside the same sphere. That is rough where the share is small, as for a cation's empty outer shells.

Nothing bound by more than 34 eV is shown.

Polymorph S1 has the space group P-1 and 10 atoms in its cell. Taken as metals: KAsPo3, K2Po5, As, Po.

For reference, K2Po5, As and Po are relaxed in the same way and put through the same calculation. They made up the lowest mixture of competing phases at 0 K in the learned potential of the structure search. DFT may favour another mixture, so a sample that split could hold other phases, with other spectra.

The cross-sections are calculated for free atoms in their ground configurations, in the Hartree–Fock–Slater model, without relativity. For each electron of a shell l they are σ = (4π²αω/3)[l R(l − 1)² + (l + 1) R(l + 1)²]/(2l + 1), with R the radial dipole integral to the continuum. Each orbital is given the cross-section of the element's outermost shell of that kind. Where the filled s or p shell beneath is in the valence too, states within 6 eV of that deep band's peak are given the deep shell's cross-section instead. A d or f part with no such shell in the valence is mostly the neighbours' tails, and gets no weight.

| Shell | Level in the free atom (eV) | Barns per electron at 1.5 keV | Barns per electron at 6 keV | Radius set for the sphere (Å) | Share inside it |
| --- | --- | --- | --- | --- | --- |
| K 4s | -4.2 | 92.7 | 3.65 | 1.45 | 0.0918 |
| K 3s | -40.2 | 1890 | 75.2 | 1.45 | 0.992 |
| K 4p | -2.7 | 19.1 | 0.226 | 1.45 | 0.0236 |
| K 3p | -23.6 | 799 | 9.34 | 1.45 | 0.975 |
| K 3d | -1.8 | 2.96 | 0.00784 | 1.45 | 0.185 |
| As 4s | -17.4 | 904 | 52.7 | 1.19 | 0.734 |
| As 4p | -7.9 | 534 | 13.2 | 1.19 | 0.496 |
| Po 6s | -16.3 | 754 | 58.8 | 1.4 | 0.744 |
| Po 6p | -8.2 | 527 | 38.9 | 1.4 | 0.525 |
| Po 5d | -44.8 | 4730 | 197 | 1.4 | 0.996 |

## KAsPo3, polymorph S1

In r²SCAN, on a 6×6×4 mesh, the Fermi level is at 2.1799 eV. The settings and the last cycles are below, and then, as a sample of VASP's projections, those of the highest filled band at the first k-point. The atoms are 2 K, 2 As, 6 Po, in that order.

```
ENCUT = 500
ISMEAR = 0
SIGMA = 0.1
METAGGA = R2SCAN
LORBIT = 1
RWIGS = 1.45 1.19 1.4

       N       E                     dE             d eps       ncg     rms          rms(c)
DAV:   6    -0.405797058088E+03   -0.16405E-04   -0.43980E-04 18112   0.210E-01    0.257E-02
DAV:   7    -0.405797056925E+03    0.11630E-05   -0.71579E-05 10844   0.131E-01
   1 F= -.40579706E+03 E0= -.40579432E+03  d E =-.548375E-02

band    78 # energy    1.17784287 # occ.  2.00000000
ion      s     py     pz     px    dxy    dyz    dz2    dxz  x2-y2  fy3x2   fxyz   fyz2    fz3   fxz2   fzx2    fx3    tot
    1  0.000  0.000  0.001  0.003  0.001  0.001  0.001  0.001  0.000  0.000  0.000  0.000  0.000  0.000  0.000  0.000  0.008
    2  0.000  0.000  0.001  0.003  0.001  0.001  0.001  0.001  0.000  0.000  0.000  0.000  0.000  0.000  0.000  0.000  0.008
    3  0.003  0.003  0.002  0.031  0.000  0.000  0.000  0.000  0.000  0.000  0.000  0.000  0.000  0.000  0.000  0.000  0.039
    4  0.003  0.004  0.001  0.031  0.000  0.000  0.000  0.000  0.000  0.000  0.000  0.000  0.000  0.000  0.000  0.000  0.040
    5  0.000  0.002  0.062  0.106  0.000  0.000  0.000  0.000  0.000  0.000  0.000  0.000  0.000  0.000  0.000  0.000  0.170
    6  0.000  0.001  0.060  0.113  0.000  0.000  0.000  0.000  0.000  0.000  0.000  0.000  0.000  0.000  0.000  0.000  0.174
    7  0.001  0.004  0.002  0.000  0.000  0.000  0.000  0.000  0.000  0.000  0.000  0.000  0.000  0.000  0.000  0.000  0.009
    8  0.001  0.004  0.000  0.002  0.000  0.000  0.000  0.000  0.000  0.000  0.000  0.000  0.000  0.000  0.000  0.000  0.008
    9  0.001  0.007  0.000  0.002  0.000  0.000  0.000  0.000  0.000  0.000  0.000  0.000  0.000  0.000  0.000  0.000  0.011
   10  0.001  0.007  0.002  0.000  0.000  0.000  0.000  0.000  0.000  0.000  0.000  0.000  0.000  0.000  0.000  0.000  0.011
tot    0.011  0.031  0.131  0.291  0.002  0.003  0.004  0.002  0.001  0.000  0.000  0.000  0.000  0.000  0.000  0.001  0.479
```

In LAK, on a 6×6×4 mesh, the Fermi level is at 2.5302 eV. The settings and the last cycles are below, and then, as a sample of VASP's projections, those of the highest filled band at the first k-point. The atoms are 2 K, 2 As, 6 Po, in that order.

```
ENCUT = 500
ISMEAR = 0
SIGMA = 0.1
METAGGA = LAK
LORBIT = 1
RWIGS = 1.45 1.19 1.4

       N       E                     dE             d eps       ncg     rms          rms(c)
DAV:   7     0.349608521246E+03   -0.18836E-04   -0.19830E-04 16798   0.158E-01    0.140E-02
DAV:   8     0.349608515758E+03   -0.54883E-05   -0.47267E-05  9696   0.132E-01
   1 F= 0.34960852E+03 E0= 0.34961148E+03  d E =-.591948E-02

band    78 # energy    1.51711670 # occ.  2.00000000
ion      s     py     pz     px    dxy    dyz    dz2    dxz  x2-y2  fy3x2   fxyz   fyz2    fz3   fxz2   fzx2    fx3    tot
    1  0.000  0.000  0.001  0.003  0.001  0.001  0.002  0.001  0.000  0.000  0.000  0.000  0.000  0.000  0.000  0.000  0.009
    2  0.000  0.000  0.001  0.003  0.001  0.001  0.002  0.001  0.000  0.000  0.000  0.000  0.000  0.000  0.000  0.000  0.009
    3  0.003  0.003  0.001  0.027  0.000  0.000  0.000  0.000  0.000  0.000  0.000  0.000  0.000  0.000  0.000  0.000  0.035
    4  0.003  0.003  0.001  0.027  0.000  0.000  0.000  0.000  0.000  0.000  0.000  0.000  0.000  0.000  0.000  0.000  0.036
    5  0.000  0.002  0.062  0.102  0.000  0.000  0.000  0.000  0.000  0.000  0.000  0.000  0.000  0.000  0.000  0.000  0.168
    6  0.000  0.001  0.061  0.110  0.000  0.000  0.000  0.000  0.000  0.000  0.000  0.000  0.000  0.000  0.000  0.000  0.172
    7  0.001  0.006  0.002  0.000  0.000  0.000  0.000  0.000  0.000  0.000  0.000  0.000  0.000  0.000  0.000  0.000  0.010
    8  0.001  0.004  0.000  0.002  0.000  0.000  0.000  0.000  0.000  0.000  0.000  0.000  0.000  0.000  0.000  0.000  0.008
    9  0.001  0.007  0.000  0.002  0.000  0.000  0.000  0.000  0.000  0.000  0.000  0.000  0.000  0.000  0.000  0.000  0.010
   10  0.001  0.008  0.002  0.000  0.000  0.000  0.000  0.000  0.000  0.000  0.000  0.000  0.000  0.000  0.000  0.000  0.013
tot    0.011  0.034  0.132  0.278  0.002  0.003  0.004  0.002  0.001  0.000  0.000  0.000  0.000  0.000  0.000  0.001  0.470
```

The filled states of r²SCAN, per eV and atom, summed from VASP's projections with a Gaussian of standard deviation 0.15 eV, and the two spectra in barns per eV and atom, are below. Rows with next to no filled states are left out.

| Binding energy (eV) | K s | K p | K d | As s | As p | Po s | Po p | Po d | At 1.5 keV | At 6 keV |
| --- | --- | --- | --- | --- | --- | --- | --- | --- | --- | --- |
| -0.2 | 0.000 | 0.000 | 0.000 | 0.000 | 0.000 | 0.000 | 0.005 | 0.000 | 15.3 | 1.03 |
| 0.0 | 0.000 | 0.000 | 0.000 | 0.000 | 0.002 | 0.002 | 0.024 | 0.001 | 39.2 | 2.65 |
| 0.2 | 0.000 | 0.000 | 0.001 | 0.001 | 0.003 | 0.003 | 0.054 | 0.002 | 78.5 | 5.33 |
| 0.4 | 0.000 | 0.000 | 0.001 | 0.001 | 0.006 | 0.005 | 0.097 | 0.002 | 136 | 9.22 |
| 0.6 | 0.000 | 0.001 | 0.002 | 0.002 | 0.013 | 0.007 | 0.168 | 0.004 | 210 | 14.1 |
| 0.8 | 0.000 | 0.001 | 0.003 | 0.003 | 0.024 | 0.008 | 0.236 | 0.004 | 282 | 18.9 |
| 1.0 | 0.001 | 0.002 | 0.004 | 0.004 | 0.032 | 0.008 | 0.287 | 0.004 | 333 | 22.3 |
| 1.2 | 0.001 | 0.002 | 0.004 | 0.004 | 0.027 | 0.008 | 0.289 | 0.004 | 355 | 23.9 |
| 1.4 | 0.001 | 0.003 | 0.004 | 0.004 | 0.026 | 0.007 | 0.295 | 0.004 | 370 | 24.8 |
| 1.6 | 0.001 | 0.004 | 0.004 | 0.005 | 0.031 | 0.006 | 0.315 | 0.004 | 393 | 26.2 |
| 1.8 | 0.001 | 0.005 | 0.004 | 0.007 | 0.040 | 0.007 | 0.340 | 0.005 | 417 | 27.6 |
| 2.0 | 0.002 | 0.005 | 0.004 | 0.009 | 0.048 | 0.008 | 0.345 | 0.005 | 422 | 27.6 |
| 2.2 | 0.002 | 0.005 | 0.003 | 0.009 | 0.050 | 0.008 | 0.309 | 0.004 | 396 | 25.6 |
| 2.4 | 0.002 | 0.004 | 0.002 | 0.008 | 0.049 | 0.007 | 0.250 | 0.004 | 352 | 22.4 |
| 2.6 | 0.002 | 0.003 | 0.001 | 0.008 | 0.051 | 0.007 | 0.211 | 0.003 | 309 | 19.3 |
| 2.8 | 0.002 | 0.002 | 0.001 | 0.006 | 0.052 | 0.006 | 0.182 | 0.003 | 281 | 17.3 |
| 3.0 | 0.001 | 0.001 | 0.001 | 0.004 | 0.050 | 0.007 | 0.171 | 0.003 | 275 | 16.8 |
| 3.2 | 0.001 | 0.001 | 0.001 | 0.003 | 0.062 | 0.008 | 0.202 | 0.003 | 290 | 17.5 |
| 3.4 | 0.001 | 0.001 | 0.001 | 0.004 | 0.069 | 0.008 | 0.214 | 0.003 | 297 | 17.8 |
| 3.6 | 0.001 | 0.001 | 0.001 | 0.004 | 0.068 | 0.007 | 0.176 | 0.003 | 288 | 17 |
| 3.8 | 0.001 | 0.001 | 0.001 | 0.004 | 0.075 | 0.006 | 0.165 | 0.003 | 283 | 16.4 |
| 4.0 | 0.001 | 0.001 | 0.001 | 0.004 | 0.079 | 0.006 | 0.175 | 0.003 | 292 | 16.8 |
| 4.2 | 0.001 | 0.001 | 0.001 | 0.004 | 0.088 | 0.007 | 0.202 | 0.003 | 299 | 17.2 |
| 4.4 | 0.001 | 0.001 | 0.001 | 0.003 | 0.082 | 0.006 | 0.186 | 0.002 | 281 | 16.2 |
| 4.6 | 0.000 | 0.001 | 0.001 | 0.002 | 0.064 | 0.005 | 0.142 | 0.002 | 245 | 14 |
| 4.8 | 0.000 | 0.001 | 0.000 | 0.002 | 0.064 | 0.005 | 0.124 | 0.002 | 213 | 12.1 |
| 5.0 | 0.000 | 0.001 | 0.000 | 0.001 | 0.062 | 0.005 | 0.118 | 0.002 | 181 | 10.2 |
| 5.2 | 0.000 | 0.001 | 0.000 | 0.001 | 0.041 | 0.003 | 0.085 | 0.001 | 132 | 7.44 |
| 5.4 | 0.000 | 0.000 | 0.000 | 0.000 | 0.018 | 0.001 | 0.039 | 0.000 | 73.8 | 4.2 |
| 5.6 | 0.000 | 0.000 | 0.000 | 0.000 | 0.004 | 0.000 | 0.008 | 0.000 | 29.6 | 1.69 |
| 5.8 | 0.000 | 0.000 | 0.000 | 0.000 | 0.000 | 0.000 | 0.001 | 0.000 | 7.96 | 0.457 |
| 9.2 | 0.000 | 0.000 | 0.000 | 0.001 | 0.000 | 0.000 | 0.000 | 0.000 | 29 | 1.76 |
| 9.4 | 0.000 | 0.000 | 0.000 | 0.030 | 0.001 | 0.007 | 0.002 | 0.000 | 101 | 6.15 |
| 9.6 | 0.000 | 0.000 | 0.000 | 0.161 | 0.003 | 0.034 | 0.010 | 0.001 | 203 | 12.3 |
| 9.8 | 0.000 | 0.001 | 0.000 | 0.225 | 0.005 | 0.046 | 0.015 | 0.002 | 233 | 14.1 |
| 10.0 | 0.000 | 0.000 | 0.000 | 0.083 | 0.002 | 0.016 | 0.006 | 0.001 | 154 | 9.31 |
| 10.2 | 0.000 | 0.000 | 0.000 | 0.008 | 0.000 | 0.001 | 0.001 | 0.000 | 58.4 | 3.53 |
| 11.0 | 0.000 | 0.000 | 0.000 | 0.000 | 0.000 | 0.000 | 0.000 | 0.000 | 13.5 | 0.934 |
| 11.2 | 0.000 | 0.000 | 0.000 | 0.005 | 0.000 | 0.011 | 0.000 | 0.000 | 56 | 3.85 |
| 11.4 | 0.000 | 0.000 | 0.000 | 0.038 | 0.002 | 0.071 | 0.002 | 0.000 | 141 | 9.63 |
| 11.6 | 0.000 | 0.001 | 0.000 | 0.102 | 0.006 | 0.158 | 0.004 | 0.001 | 219 | 14.9 |
| 11.8 | 0.000 | 0.001 | 0.000 | 0.098 | 0.006 | 0.128 | 0.004 | 0.001 | 219 | 14.9 |
| 12.0 | 0.000 | 0.001 | 0.000 | 0.031 | 0.002 | 0.067 | 0.002 | 0.000 | 174 | 12.2 |
| 12.2 | 0.000 | 0.001 | 0.000 | 0.009 | 0.001 | 0.120 | 0.001 | 0.000 | 175 | 12.9 |
| 12.4 | 0.000 | 0.002 | 0.000 | 0.013 | 0.001 | 0.209 | 0.002 | 0.000 | 232 | 17.4 |
| 12.6 | 0.000 | 0.003 | 0.000 | 0.019 | 0.002 | 0.286 | 0.003 | 0.001 | 294 | 22.1 |
| 12.8 | 0.000 | 0.004 | 0.000 | 0.020 | 0.002 | 0.295 | 0.003 | 0.001 | 329 | 24.8 |
| 13.0 | 0.000 | 0.007 | 0.000 | 0.017 | 0.002 | 0.300 | 0.003 | 0.001 | 354 | 26.5 |
| 13.2 | 0.000 | 0.010 | 0.000 | 0.015 | 0.003 | 0.349 | 0.003 | 0.001 | 383 | 28.7 |
| 13.4 | 0.000 | 0.013 | 0.000 | 0.018 | 0.004 | 0.375 | 0.003 | 0.001 | 409 | 30.3 |
| 13.6 | 0.000 | 0.019 | 0.000 | 0.020 | 0.003 | 0.356 | 0.003 | 0.001 | 424 | 31 |
| 13.8 | 0.000 | 0.037 | 0.000 | 0.022 | 0.004 | 0.386 | 0.003 | 0.001 | 428 | 30.4 |
| 14.0 | 0.000 | 0.054 | 0.000 | 0.019 | 0.003 | 0.343 | 0.002 | 0.001 | 411 | 26.9 |
| 14.2 | 0.000 | 0.079 | 0.000 | 0.024 | 0.002 | 0.192 | 0.002 | 0.000 | 465 | 22.3 |
| 14.4 | 0.000 | 0.344 | 0.000 | 0.047 | 0.002 | 0.137 | 0.002 | 0.001 | 782 | 22.1 |
| 14.6 | 0.000 | 1.637 | 0.000 | 0.035 | 0.001 | 0.112 | 0.002 | 0.000 | 1290 | 26.3 |
| 14.8 | 0.000 | 2.410 | 0.000 | 0.029 | 0.001 | 0.144 | 0.002 | 0.000 | 1450 | 27.5 |
| 15.0 | 0.000 | 0.847 | 0.000 | 0.034 | 0.001 | 0.139 | 0.002 | 0.000 | 984 | 20.1 |
| 15.2 | 0.000 | 0.093 | 0.000 | 0.010 | 0.000 | 0.036 | 0.000 | 0.000 | 398 | 9.36 |
| 15.4 | 0.000 | 0.003 | 0.000 | 0.001 | 0.000 | 0.002 | 0.000 | 0.000 | 96.5 | 2.66 |
| 28.8 | 0.000 | 0.000 | 0.000 | 0.000 | 0.000 | 0.000 | 0.000 | 0.018 | 1980 | 82.3 |
| 29.0 | 0.000 | 0.000 | 0.000 | 0.000 | 0.000 | 0.000 | 0.000 | 0.543 | 8260 | 344 |
| 29.2 | 0.000 | 0.000 | 0.000 | 0.000 | 0.000 | 0.000 | 0.000 | 3.816 | 21200 | 883 |
| 29.4 | 0.000 | 0.000 | 0.000 | 0.000 | 0.000 | 0.000 | 0.000 | 9.304 | 34400 | 1430 |
| 29.6 | 0.000 | 0.000 | 0.000 | 0.000 | 0.000 | 0.000 | 0.000 | 9.848 | 35800 | 1490 |
| 29.8 | 0.000 | 0.000 | 0.000 | 0.000 | 0.000 | 0.000 | 0.000 | 4.971 | 24200 | 1010 |
| 30.0 | 0.000 | 0.000 | 0.000 | 0.000 | 0.000 | 0.000 | 0.000 | 0.920 | 10400 | 435 |
| 30.2 | 0.000 | 0.000 | 0.000 | 0.000 | 0.000 | 0.000 | 0.000 | 0.039 | 2780 | 116 |
| 31.4 | 0.001 | 0.000 | 0.000 | 0.000 | 0.000 | 0.000 | 0.000 | 0.000 | 87.2 | 3.47 |
| 31.6 | 0.043 | 0.000 | 0.000 | 0.000 | 0.000 | 0.000 | 0.000 | 0.000 | 378 | 15 |
| 31.8 | 0.503 | 0.000 | 0.000 | 0.000 | 0.000 | 0.000 | 0.000 | 0.000 | 887 | 35.3 |
| 32.0 | 0.993 | 0.000 | 0.000 | 0.000 | 0.000 | 0.000 | 0.000 | 0.000 | 1120 | 44.7 |
| 32.2 | 0.332 | 0.000 | 0.000 | 0.000 | 0.000 | 0.000 | 0.000 | 0.000 | 768 | 30.5 |
| 32.4 | 0.019 | 0.000 | 0.000 | 0.000 | 0.000 | 0.000 | 0.000 | 0.000 | 284 | 11.3 |

The peaks at 1.5 keV are below. A peak's place in LAK is the energy that has the same share of the electrons above it.

| Phase | Binding energy (eV) | In LAK (eV) | Height (b/eV per atom) | Made of |
| --- | --- | --- | --- | --- |
| S1 | 1.9 ± <0.1 | 1.9 | 423 | Po p 79%, As p 11% |
| S1 | 9.8 ± <0.1 | 9.8 | 233 | As s 79%, Po s 13% |
| S1 | 11.7 ± 0.2 | 11.9 | 230 | Po s 53%, As s 42% |
| S1 | 14.7 ± 0.4 | 15.1 | 1450 | K p 88% |
| S1 | 29.5 ± 0.4 | 29.9 | 37000 | Po d 100% |
| S1 | 32.0 ± 0.7 | 32.7 | 1120 | K s 100% |

## K2Po5, a competing phase

In r²SCAN, on a 5×5×4 mesh, the Fermi level is at 1.9329 eV. The settings and the last cycles are below, and then, as a sample of VASP's projections, those of the highest filled band at the first k-point. The atoms are 4 K, 10 Po, in that order.

```
ENCUT = 500
ISMEAR = 0
SIGMA = 0.1
METAGGA = R2SCAN
LORBIT = 1
RWIGS = 1.45 1.4

       N       E                     dE             d eps       ncg     rms          rms(c)
DAV:   5    -0.634949908905E+03   -0.13064E-03   -0.70073E-04 12588   0.301E-01    0.815E-02
DAV:   6    -0.634949917798E+03   -0.88931E-05   -0.89869E-05  8820   0.132E-01
   1 F= -.63494992E+03 E0= -.63494265E+03  d E =-.145301E-01

band   106 # energy    1.13308535 # occ.  2.00000000
ion      s     py     pz     px    dxy    dyz    dz2    dxz  x2-y2  fy3x2   fxyz   fyz2    fz3   fxz2   fzx2    fx3    tot
    1  0.000  0.001  0.000  0.000  0.002  0.000  0.000  0.000  0.000  0.000  0.000  0.000  0.000  0.000  0.000  0.000  0.004
    2  0.000  0.001  0.000  0.000  0.002  0.000  0.000  0.000  0.000  0.000  0.000  0.000  0.000  0.000  0.000  0.000  0.004
    3  0.000  0.001  0.000  0.000  0.000  0.000  0.000  0.000  0.000  0.000  0.000  0.000  0.000  0.000  0.000  0.000  0.001
    4  0.000  0.001  0.000  0.000  0.000  0.000  0.000  0.000  0.000  0.000  0.000  0.000  0.000  0.000  0.000  0.000  0.001
    5  0.006  0.009  0.007  0.038  0.000  0.000  0.000  0.000  0.001  0.000  0.000  0.000  0.000  0.000  0.000  0.000  0.061
    6  0.006  0.009  0.007  0.038  0.000  0.000  0.000  0.000  0.001  0.000  0.000  0.000  0.000  0.000  0.000  0.000  0.061
    7  0.006  0.009  0.006  0.038  0.000  0.000  0.000  0.000  0.001  0.000  0.000  0.000  0.000  0.000  0.000  0.000  0.061
    8  0.006  0.009  0.006  0.038  0.000  0.000  0.000  0.000  0.001  0.000  0.000  0.000  0.000  0.000  0.000  0.000  0.061
    9  0.006  0.009  0.007  0.038  0.000  0.000  0.000  0.000  0.001  0.000  0.000  0.000  0.000  0.000  0.000  0.000  0.061
   10  0.006  0.009  0.007  0.038  0.000  0.000  0.000  0.000  0.001  0.000  0.000  0.000  0.000  0.000  0.000  0.000  0.061
   11  0.006  0.009  0.006  0.038  0.000  0.000  0.000  0.000  0.001  0.000  0.000  0.000  0.000  0.000  0.000  0.000  0.061
   12  0.006  0.009  0.006  0.038  0.000  0.000  0.000  0.000  0.001  0.000  0.000  0.000  0.000  0.000  0.000  0.000  0.061
   13  0.000  0.008  0.000  0.000  0.000  0.000  0.000  0.000  0.000  0.000  0.000  0.000  0.000  0.000  0.000  0.000  0.009
   14  0.000  0.008  0.000  0.000  0.000  0.000  0.000  0.000  0.000  0.000  0.000  0.000  0.000  0.000  0.000  0.000  0.009
tot    0.046  0.091  0.053  0.307  0.006  0.000  0.000  0.000  0.007  0.000  0.000  0.001  0.001  0.000  0.001  0.000  0.514
```

In LAK, on a 5×5×4 mesh, the Fermi level is at 2.2701 eV. The settings and the last cycles are below, and then, as a sample of VASP's projections, those of the highest filled band at the first k-point. The atoms are 4 K, 10 Po, in that order.

```
ENCUT = 500
ISMEAR = 0
SIGMA = 0.1
METAGGA = LAK
LORBIT = 1
RWIGS = 1.45 1.4

       N       E                     dE             d eps       ncg     rms          rms(c)
DAV:   7     0.536914265407E+03   -0.31915E-04   -0.52655E-04 10692   0.177E-01    0.195E-02
DAV:   8     0.536914264794E+03   -0.61322E-06   -0.12835E-05  5140   0.598E-02
   1 F= 0.53691426E+03 E0= 0.53692263E+03  d E =-.167229E-01

band   106 # energy    1.43440474 # occ.  2.00000000
ion      s     py     pz     px    dxy    dyz    dz2    dxz  x2-y2  fy3x2   fxyz   fyz2    fz3   fxz2   fzx2    fx3    tot
    1  0.000  0.001  0.000  0.000  0.003  0.000  0.000  0.000  0.000  0.000  0.000  0.000  0.000  0.000  0.000  0.000  0.004
    2  0.000  0.001  0.000  0.000  0.003  0.000  0.000  0.000  0.000  0.000  0.000  0.000  0.000  0.000  0.000  0.000  0.004
    3  0.000  0.001  0.000  0.000  0.000  0.000  0.000  0.000  0.000  0.000  0.000  0.000  0.000  0.000  0.000  0.000  0.001
    4  0.000  0.001  0.000  0.000  0.000  0.000  0.000  0.000  0.000  0.000  0.000  0.000  0.000  0.000  0.000  0.000  0.001
    5  0.006  0.010  0.008  0.036  0.000  0.000  0.000  0.000  0.001  0.000  0.000  0.000  0.000  0.000  0.000  0.000  0.060
    6  0.006  0.010  0.008  0.036  0.000  0.000  0.000  0.000  0.001  0.000  0.000  0.000  0.000  0.000  0.000  0.000  0.060
    7  0.006  0.010  0.007  0.036  0.000  0.000  0.000  0.000  0.001  0.000  0.000  0.000  0.000  0.000  0.000  0.000  0.060
    8  0.006  0.010  0.007  0.036  0.000  0.000  0.000  0.000  0.001  0.000  0.000  0.000  0.000  0.000  0.000  0.000  0.060
    9  0.006  0.010  0.008  0.036  0.000  0.000  0.000  0.000  0.001  0.000  0.000  0.000  0.000  0.000  0.000  0.000  0.060
   10  0.006  0.010  0.008  0.036  0.000  0.000  0.000  0.000  0.001  0.000  0.000  0.000  0.000  0.000  0.000  0.000  0.060
   11  0.006  0.010  0.007  0.036  0.000  0.000  0.000  0.000  0.001  0.000  0.000  0.000  0.000  0.000  0.000  0.000  0.060
   12  0.006  0.010  0.007  0.036  0.000  0.000  0.000  0.000  0.001  0.000  0.000  0.000  0.000  0.000  0.000  0.000  0.060
   13  0.000  0.007  0.000  0.000  0.000  0.000  0.000  0.000  0.000  0.000  0.000  0.000  0.000  0.000  0.000  0.000  0.008
   14  0.000  0.007  0.000  0.000  0.000  0.000  0.000  0.000  0.000  0.000  0.000  0.000  0.000  0.000  0.000  0.000  0.008
tot    0.045  0.099  0.058  0.287  0.006  0.000  0.000  0.000  0.007  0.000  0.000  0.001  0.001  0.000  0.001  0.000  0.507
```

The filled states of r²SCAN, per eV and atom, summed from VASP's projections with a Gaussian of standard deviation 0.15 eV, and the two spectra in barns per eV and atom, are below. Rows with next to no filled states are left out.

| Binding energy (eV) | K s | K p | K d | Po s | Po p | Po d | At 1.5 keV | At 6 keV |
| --- | --- | --- | --- | --- | --- | --- | --- | --- |
| -0.4 | 0.000 | 0.000 | 0.000 | 0.000 | 0.001 | 0.000 | 7.18 | 0.504 |
| -0.2 | 0.000 | 0.000 | 0.000 | 0.001 | 0.010 | 0.000 | 26.7 | 1.89 |
| 0.0 | 0.000 | 0.000 | 0.000 | 0.002 | 0.044 | 0.001 | 72.2 | 5.11 |
| 0.2 | 0.000 | 0.000 | 0.001 | 0.004 | 0.116 | 0.002 | 149 | 10.6 |
| 0.4 | 0.001 | 0.001 | 0.003 | 0.010 | 0.226 | 0.004 | 242 | 17.2 |
| 0.6 | 0.001 | 0.001 | 0.004 | 0.012 | 0.289 | 0.006 | 327 | 23.2 |
| 0.8 | 0.001 | 0.002 | 0.005 | 0.012 | 0.355 | 0.007 | 396 | 28.1 |
| 1.0 | 0.001 | 0.003 | 0.006 | 0.013 | 0.411 | 0.008 | 443 | 31.5 |
| 1.2 | 0.001 | 0.003 | 0.006 | 0.012 | 0.420 | 0.007 | 462 | 32.8 |
| 1.4 | 0.001 | 0.004 | 0.005 | 0.011 | 0.409 | 0.007 | 464 | 32.9 |
| 1.6 | 0.001 | 0.005 | 0.004 | 0.010 | 0.418 | 0.007 | 454 | 32.2 |
| 1.8 | 0.001 | 0.006 | 0.003 | 0.010 | 0.395 | 0.007 | 420 | 29.8 |
| 2.0 | 0.002 | 0.005 | 0.002 | 0.010 | 0.310 | 0.005 | 365 | 25.8 |
| 2.2 | 0.002 | 0.004 | 0.002 | 0.009 | 0.259 | 0.004 | 319 | 22.6 |
| 2.4 | 0.003 | 0.004 | 0.001 | 0.011 | 0.263 | 0.004 | 290 | 20.5 |
| 2.6 | 0.003 | 0.003 | 0.001 | 0.011 | 0.239 | 0.004 | 252 | 17.8 |
| 2.8 | 0.002 | 0.002 | 0.001 | 0.008 | 0.154 | 0.002 | 200 | 14.2 |
| 3.0 | 0.002 | 0.001 | 0.000 | 0.008 | 0.122 | 0.002 | 169 | 12.1 |
| 3.2 | 0.001 | 0.001 | 0.000 | 0.009 | 0.146 | 0.002 | 177 | 12.7 |
| 3.4 | 0.001 | 0.001 | 0.001 | 0.009 | 0.178 | 0.002 | 215 | 15.5 |
| 3.6 | 0.001 | 0.001 | 0.001 | 0.010 | 0.249 | 0.003 | 270 | 19.5 |
| 3.8 | 0.001 | 0.001 | 0.001 | 0.010 | 0.310 | 0.003 | 324 | 23.4 |
| 4.0 | 0.001 | 0.002 | 0.001 | 0.008 | 0.344 | 0.003 | 357 | 25.8 |
| 4.2 | 0.001 | 0.002 | 0.001 | 0.005 | 0.370 | 0.003 | 350 | 25.3 |
| 4.4 | 0.001 | 0.002 | 0.001 | 0.002 | 0.309 | 0.002 | 279 | 20.2 |
| 4.6 | 0.000 | 0.001 | 0.000 | 0.001 | 0.129 | 0.001 | 162 | 11.7 |
| 4.8 | 0.000 | 0.000 | 0.000 | 0.000 | 0.023 | 0.000 | 63.7 | 4.62 |
| 5.0 | 0.000 | 0.000 | 0.000 | 0.000 | 0.002 | 0.000 | 16.3 | 1.19 |
| 11.0 | 0.000 | 0.000 | 0.000 | 0.001 | 0.000 | 0.000 | 13.4 | 1.04 |
| 11.2 | 0.000 | 0.000 | 0.000 | 0.018 | 0.000 | 0.000 | 55.8 | 4.33 |
| 11.4 | 0.000 | 0.001 | 0.000 | 0.113 | 0.001 | 0.000 | 150 | 11.6 |
| 11.6 | 0.000 | 0.001 | 0.000 | 0.298 | 0.002 | 0.000 | 268 | 20.8 |
| 11.8 | 0.000 | 0.001 | 0.000 | 0.393 | 0.004 | 0.001 | 344 | 26.7 |
| 12.0 | 0.000 | 0.001 | 0.000 | 0.324 | 0.004 | 0.001 | 362 | 28 |
| 12.2 | 0.000 | 0.002 | 0.000 | 0.358 | 0.005 | 0.001 | 368 | 28.5 |
| 12.4 | 0.000 | 0.003 | 0.000 | 0.380 | 0.006 | 0.001 | 366 | 28.3 |
| 12.6 | 0.000 | 0.003 | 0.000 | 0.325 | 0.005 | 0.001 | 337 | 26 |
| 12.8 | 0.000 | 0.003 | 0.000 | 0.271 | 0.004 | 0.001 | 300 | 23.1 |
| 13.0 | 0.000 | 0.003 | 0.000 | 0.243 | 0.004 | 0.000 | 292 | 22.4 |
| 13.2 | 0.000 | 0.007 | 0.000 | 0.294 | 0.004 | 0.001 | 331 | 25.2 |
| 13.4 | 0.000 | 0.016 | 0.000 | 0.380 | 0.005 | 0.001 | 394 | 29.7 |
| 13.6 | 0.000 | 0.026 | 0.000 | 0.462 | 0.004 | 0.001 | 421 | 31.4 |
| 13.8 | 0.000 | 0.024 | 0.000 | 0.329 | 0.003 | 0.001 | 394 | 28.7 |
| 14.0 | 0.000 | 0.039 | 0.000 | 0.294 | 0.002 | 0.001 | 395 | 25.4 |
| 14.2 | 0.000 | 0.085 | 0.000 | 0.298 | 0.002 | 0.001 | 579 | 24.1 |
| 14.4 | 0.000 | 0.628 | 0.000 | 0.168 | 0.001 | 0.000 | 1140 | 25.7 |
| 14.6 | 0.000 | 2.920 | 0.000 | 0.083 | 0.000 | 0.000 | 1860 | 29.4 |
| 14.8 | 0.000 | 3.269 | 0.000 | 0.076 | 0.000 | 0.000 | 1890 | 26.8 |
| 15.0 | 0.000 | 0.880 | 0.000 | 0.028 | 0.000 | 0.000 | 1120 | 15.5 |
| 15.2 | 0.000 | 0.053 | 0.000 | 0.002 | 0.000 | 0.000 | 375 | 5.24 |
| 15.4 | 0.000 | 0.001 | 0.000 | 0.000 | 0.000 | 0.000 | 71 | 1.01 |
| 28.4 | 0.000 | 0.000 | 0.000 | 0.000 | 0.000 | 0.001 | 1130 | 47.1 |
| 28.6 | 0.000 | 0.000 | 0.000 | 0.000 | 0.000 | 0.137 | 6160 | 257 |
| 28.8 | 0.000 | 0.000 | 0.000 | 0.000 | 0.000 | 2.525 | 19100 | 798 |
| 29.0 | 0.000 | 0.000 | 0.000 | 0.000 | 0.000 | 9.745 | 34900 | 1450 |
| 29.2 | 0.000 | 0.000 | 0.000 | 0.000 | 0.000 | 10.802 | 39100 | 1630 |
| 29.4 | 0.000 | 0.000 | 0.000 | 0.000 | 0.000 | 5.575 | 29600 | 1240 |
| 29.6 | 0.000 | 0.000 | 0.000 | 0.000 | 0.000 | 3.126 | 18100 | 755 |
| 29.8 | 0.000 | 0.000 | 0.000 | 0.000 | 0.000 | 2.146 | 10500 | 436 |
| 30.0 | 0.000 | 0.000 | 0.000 | 0.000 | 0.000 | 0.920 | 5300 | 221 |
| 30.2 | 0.000 | 0.000 | 0.000 | 0.000 | 0.000 | 0.093 | 1910 | 79.7 |
| 30.4 | 0.000 | 0.000 | 0.000 | 0.000 | 0.000 | 0.002 | 426 | 17.7 |
| 31.4 | 0.002 | 0.000 | 0.000 | 0.000 | 0.000 | 0.000 | 138 | 5.49 |
| 31.6 | 0.085 | 0.000 | 0.000 | 0.000 | 0.000 | 0.000 | 561 | 22.3 |
| 31.8 | 0.744 | 0.000 | 0.000 | 0.000 | 0.000 | 0.000 | 1260 | 50.1 |
| 32.0 | 1.332 | 0.000 | 0.000 | 0.000 | 0.000 | 0.000 | 1570 | 62.4 |
| 32.2 | 0.500 | 0.000 | 0.000 | 0.000 | 0.000 | 0.000 | 1080 | 43.1 |
| 32.4 | 0.038 | 0.000 | 0.000 | 0.000 | 0.000 | 0.000 | 416 | 16.5 |
| 32.6 | 0.001 | 0.000 | 0.000 | 0.000 | 0.000 | 0.000 | 88 | 3.5 |

The peaks at 1.5 keV are below. A peak's place in LAK is the energy that has the same share of the electrons above it.

| Phase | Binding energy (eV) | In LAK (eV) | Height (b/eV per atom) | Made of |
| --- | --- | --- | --- | --- |
| K2Po5 | 1.3 ± <0.1 | 1.3 | 464 | Po p 89% |
| K2Po5 | 4.1 ± 0.1 | 4.2 | 360 | Po p 94% |
| K2Po5 | 12.3 ± 0.2 | 12.5 | 370 | Po s 97% |
| K2Po5 | 13.6 ± 0.2 | 13.8 | 421 | Po s 93% |
| K2Po5 | 14.7 ± 0.4 | 15.1 | 2000 | K p 96% |
| K2Po5 | 29.2 ± 0.5 | 29.7 | 39100 | Po d 100% |
| K2Po5 | 32.0 ± 0.7 | 32.7 | 1570 | K s 100% |

## As, a competing phase

In r²SCAN, on a 12×13×11 mesh, the Fermi level is at 3.7104 eV. The settings and the last cycles are below, and then, as a sample of VASP's projections, those of the highest filled band at the first k-point. The atoms are 2 As, in that order.

```
ENCUT = 500
ISMEAR = 0
SIGMA = 0.1
METAGGA = R2SCAN
LORBIT = 1
RWIGS = 1.19

       N       E                     dE             d eps       ncg     rms          rms(c)
DAV:   5    -0.294455534570E+02    0.20436E-04   -0.70649E-05 53588   0.185E-01    0.475E-03
DAV:   6    -0.294455527646E+02    0.69234E-06   -0.33570E-06 31160   0.291E-02
   1 F= -.29445553E+02 E0= -.29445193E+02  d E =-.719912E-03

band    15 # energy    1.42718108 # occ.  2.00000000
ion      s     py     pz     px    dxy    dyz    dz2    dxz  x2-y2    tot
    1  0.000  0.274  0.000  0.000  0.005  0.003  0.000  0.000  0.000  0.282
    2  0.000  0.274  0.000  0.000  0.005  0.003  0.000  0.000  0.000  0.282
tot    0.000  0.547  0.000  0.000  0.010  0.006  0.000  0.000  0.000  0.564
```

In LAK, on a 12×13×11 mesh, the Fermi level is at 4.2063 eV. The settings and the last cycles are below, and then, as a sample of VASP's projections, those of the highest filled band at the first k-point. The atoms are 2 As, in that order.

```
ENCUT = 500
ISMEAR = 0
SIGMA = 0.1
METAGGA = LAK
LORBIT = 1
RWIGS = 1.19

       N       E                     dE             d eps       ncg     rms          rms(c)
DAV:   6     0.263384927293E+02   -0.78819E-05   -0.18715E-05 49168   0.735E-02    0.363E-03
DAV:   7     0.263384939548E+02    0.12255E-05   -0.48874E-06 38440   0.257E-02
   1 F= 0.26338494E+02 E0= 0.26338763E+02  d E =-.538935E-03

band    15 # energy    1.69473682 # occ.  2.00000000
ion      s     py     pz     px    dxy    dyz    dz2    dxz  x2-y2    tot
    1  0.000  0.270  0.000  0.000  0.005  0.004  0.000  0.000  0.000  0.279
    2  0.000  0.270  0.000  0.000  0.005  0.004  0.000  0.000  0.000  0.279
tot    0.000  0.540  0.000  0.000  0.011  0.007  0.000  0.000  0.000  0.558
```

The filled states of r²SCAN, per eV and atom, summed from VASP's projections with a Gaussian of standard deviation 0.15 eV, and the two spectra in barns per eV and atom, are below. Rows with next to no filled states are left out.

| Binding energy (eV) | As s | As p | As d | At 1.5 keV | At 6 keV |
| --- | --- | --- | --- | --- | --- |
| -0.2 | 0.001 | 0.003 | 0.000 | 13.8 | 0.474 |
| 0.0 | 0.007 | 0.020 | 0.001 | 34.7 | 1.17 |
| 0.2 | 0.014 | 0.047 | 0.003 | 60.3 | 1.99 |
| 0.4 | 0.015 | 0.060 | 0.003 | 81.7 | 2.65 |
| 0.6 | 0.018 | 0.072 | 0.003 | 98.5 | 3.16 |
| 0.8 | 0.019 | 0.082 | 0.004 | 115 | 3.66 |
| 1.0 | 0.021 | 0.098 | 0.004 | 136 | 4.29 |
| 1.2 | 0.026 | 0.125 | 0.005 | 160 | 4.99 |
| 1.4 | 0.027 | 0.140 | 0.006 | 179 | 5.52 |
| 1.6 | 0.027 | 0.145 | 0.005 | 194 | 5.92 |
| 1.8 | 0.027 | 0.162 | 0.006 | 215 | 6.45 |
| 2.0 | 0.028 | 0.197 | 0.008 | 244 | 7.17 |
| 2.2 | 0.027 | 0.227 | 0.009 | 273 | 7.89 |
| 2.4 | 0.027 | 0.243 | 0.009 | 299 | 8.52 |
| 2.6 | 0.027 | 0.268 | 0.010 | 325 | 9.2 |
| 2.8 | 0.029 | 0.297 | 0.011 | 352 | 9.9 |
| 3.0 | 0.030 | 0.320 | 0.012 | 369 | 10.3 |
| 3.2 | 0.028 | 0.321 | 0.012 | 368 | 10.2 |
| 3.4 | 0.023 | 0.295 | 0.011 | 356 | 9.8 |
| 3.6 | 0.021 | 0.295 | 0.010 | 347 | 9.49 |
| 3.8 | 0.021 | 0.297 | 0.010 | 343 | 9.36 |
| 4.0 | 0.021 | 0.291 | 0.010 | 338 | 9.21 |
| 4.2 | 0.020 | 0.290 | 0.009 | 326 | 8.85 |
| 4.4 | 0.016 | 0.266 | 0.008 | 303 | 8.18 |
| 4.6 | 0.014 | 0.235 | 0.007 | 273 | 7.36 |
| 4.8 | 0.014 | 0.207 | 0.006 | 244 | 6.61 |
| 5.0 | 0.013 | 0.189 | 0.006 | 221 | 5.99 |
| 5.2 | 0.011 | 0.174 | 0.005 | 202 | 5.46 |
| 5.4 | 0.010 | 0.156 | 0.004 | 186 | 5.04 |
| 5.6 | 0.010 | 0.150 | 0.004 | 176 | 4.77 |
| 5.8 | 0.009 | 0.144 | 0.003 | 174 | 4.7 |
| 6.0 | 0.010 | 0.154 | 0.003 | 177 | 4.83 |
| 6.2 | 0.013 | 0.163 | 0.003 | 171 | 4.78 |
| 6.4 | 0.017 | 0.127 | 0.002 | 138 | 4.05 |
| 6.6 | 0.017 | 0.048 | 0.001 | 85.5 | 2.76 |
| 6.8 | 0.012 | 0.006 | 0.000 | 44.4 | 1.75 |
| 7.0 | 0.017 | 0.002 | 0.000 | 31 | 1.56 |
| 7.2 | 0.029 | 0.003 | 0.000 | 33.1 | 1.82 |
| 7.4 | 0.026 | 0.003 | 0.000 | 36 | 1.99 |
| 7.6 | 0.024 | 0.003 | 0.000 | 40.7 | 2.25 |
| 7.8 | 0.039 | 0.005 | 0.000 | 51.4 | 2.83 |
| 8.0 | 0.050 | 0.006 | 0.000 | 61.7 | 3.4 |
| 8.2 | 0.050 | 0.006 | 0.000 | 66.7 | 3.67 |
| 8.4 | 0.045 | 0.006 | 0.000 | 73.6 | 4.05 |
| 8.6 | 0.065 | 0.008 | 0.001 | 89.8 | 4.94 |
| 8.8 | 0.086 | 0.011 | 0.001 | 107 | 5.89 |
| 9.0 | 0.085 | 0.010 | 0.001 | 118 | 6.48 |
| 9.2 | 0.086 | 0.010 | 0.001 | 132 | 7.25 |
| 9.4 | 0.115 | 0.014 | 0.001 | 158 | 8.72 |
| 9.6 | 0.145 | 0.017 | 0.002 | 191 | 10.5 |
| 9.8 | 0.157 | 0.018 | 0.002 | 227 | 12.5 |
| 10.0 | 0.196 | 0.022 | 0.003 | 274 | 15.1 |
| 10.2 | 0.260 | 0.029 | 0.004 | 317 | 17.5 |
| 10.4 | 0.256 | 0.029 | 0.004 | 322 | 17.8 |
| 10.6 | 0.210 | 0.024 | 0.003 | 295 | 16.3 |
| 10.8 | 0.190 | 0.022 | 0.003 | 265 | 14.6 |
| 11.0 | 0.180 | 0.021 | 0.003 | 244 | 13.5 |
| 11.2 | 0.168 | 0.020 | 0.002 | 222 | 12.3 |
| 11.4 | 0.149 | 0.018 | 0.002 | 187 | 10.3 |
| 11.6 | 0.102 | 0.012 | 0.001 | 135 | 7.45 |
| 11.8 | 0.044 | 0.005 | 0.001 | 84.4 | 4.67 |
| 12.0 | 0.029 | 0.003 | 0.000 | 65.2 | 3.64 |
| 12.2 | 0.056 | 0.005 | 0.001 | 86.7 | 4.86 |
| 12.4 | 0.096 | 0.008 | 0.001 | 140 | 7.83 |
| 12.6 | 0.154 | 0.012 | 0.002 | 214 | 12 |
| 12.8 | 0.246 | 0.018 | 0.003 | 287 | 16.1 |
| 13.0 | 0.269 | 0.020 | 0.003 | 318 | 17.9 |
| 13.2 | 0.231 | 0.017 | 0.002 | 304 | 17.1 |
| 13.4 | 0.204 | 0.015 | 0.002 | 274 | 15.4 |
| 13.6 | 0.190 | 0.014 | 0.001 | 250 | 14.1 |
| 13.8 | 0.173 | 0.012 | 0.001 | 234 | 13.2 |
| 14.0 | 0.172 | 0.012 | 0.001 | 224 | 12.7 |
| 14.2 | 0.170 | 0.011 | 0.001 | 215 | 12.2 |
| 14.4 | 0.156 | 0.009 | 0.001 | 201 | 11.4 |
| 14.6 | 0.145 | 0.008 | 0.000 | 181 | 10.3 |
| 14.8 | 0.121 | 0.006 | 0.000 | 156 | 8.88 |
| 15.0 | 0.100 | 0.004 | 0.000 | 130 | 7.43 |
| 15.2 | 0.085 | 0.003 | 0.000 | 106 | 6.08 |
| 15.4 | 0.066 | 0.002 | 0.000 | 81.3 | 4.67 |
| 15.6 | 0.044 | 0.001 | 0.000 | 54.3 | 3.12 |
| 15.8 | 0.018 | 0.000 | 0.000 | 28.4 | 1.63 |
| 16.0 | 0.003 | 0.000 | 0.000 | 10.4 | 0.602 |

The peaks at 1.5 keV are below. A peak's place in LAK is the energy that has the same share of the electrons above it.

| Phase | Binding energy (eV) | In LAK (eV) | Height (b/eV per atom) | Made of |
| --- | --- | --- | --- | --- |
| As | 3.1 ± 0.2 | 3.3 | 371 | As p 91% |
| As | 10.3 ± 0.1 | 10.4 | 325 | As s 91% |
| As | 13.0 ± 0.2 | 13.2 | 318 | As s 94% |

## Po, a competing phase

In r²SCAN, on a 10×10×6 mesh, the Fermi level is at 2.6938 eV. The settings and the last cycles are below, and then, as a sample of VASP's projections, those of the highest filled band at the first k-point. The atoms are 3 Po, in that order.

```
ENCUT = 500
ISMEAR = 0
SIGMA = 0.1
METAGGA = R2SCAN
LORBIT = 1
RWIGS = 1.4

       N       E                     dE             d eps       ncg     rms          rms(c)
DAV:   5    -0.178107118279E+03   -0.28268E-05   -0.30281E-05 15800   0.110E-01    0.445E-03
DAV:   6    -0.178107120169E+03   -0.18902E-05   -0.11418E-06  7400   0.230E-02
   1 F= -.17810712E+03 E0= -.17810710E+03  d E =-.421134E-04

band    27 # energy    1.59915739 # occ.  2.00000000
ion      s     py     pz     px    dxy    dyz    dz2    dxz  x2-y2  fy3x2   fxyz   fyz2    fz3   fxz2   fzx2    fx3    tot
    1  0.000  0.122  0.004  0.040  0.001  0.000  0.000  0.001  0.002  0.000  0.001  0.000  0.000  0.000  0.000  0.000  0.170
    2  0.000  0.122  0.004  0.040  0.001  0.000  0.000  0.001  0.002  0.000  0.001  0.000  0.000  0.000  0.000  0.000  0.170
    3  0.000  0.000  0.004  0.157  0.002  0.001  0.000  0.000  0.000  0.000  0.000  0.000  0.000  0.000  0.001  0.000  0.165
tot    0.000  0.244  0.013  0.237  0.003  0.002  0.000  0.002  0.003  0.000  0.001  0.000  0.000  0.000  0.001  0.000  0.505
```

In LAK, on a 10×10×6 mesh, the Fermi level is at 3.1477 eV. The settings and the last cycles are below, and then, as a sample of VASP's projections, those of the highest filled band at the first k-point. The atoms are 3 Po, in that order.

```
ENCUT = 500
ISMEAR = 0
SIGMA = 0.1
METAGGA = LAK
LORBIT = 1
RWIGS = 1.4

       N       E                     dE             d eps       ncg     rms          rms(c)
DAV:   7     0.163353097066E+03   -0.16503E-04   -0.43791E-05 10326   0.474E-02    0.244E-03
DAV:   8     0.163353096344E+03   -0.72210E-06   -0.25418E-06  7234   0.369E-02
   1 F= 0.16335310E+03 E0= 0.16335320E+03  d E =-.209062E-03

band    27 # energy    2.09077331 # occ.  2.00000000
ion      s     py     pz     px    dxy    dyz    dz2    dxz  x2-y2  fy3x2   fxyz   fyz2    fz3   fxz2   fzx2    fx3    tot
    1  0.000  0.121  0.003  0.039  0.001  0.000  0.000  0.001  0.002  0.000  0.001  0.000  0.000  0.000  0.000  0.000  0.168
    2  0.000  0.121  0.003  0.039  0.001  0.000  0.000  0.001  0.002  0.000  0.001  0.000  0.000  0.000  0.000  0.000  0.168
    3  0.000  0.000  0.003  0.156  0.002  0.001  0.000  0.000  0.000  0.000  0.000  0.000  0.000  0.000  0.001  0.000  0.163
tot    0.000  0.242  0.009  0.234  0.003  0.002  0.000  0.002  0.003  0.000  0.001  0.000  0.000  0.000  0.001  0.000  0.499
```

The filled states of r²SCAN, per eV and atom, summed from VASP's projections with a Gaussian of standard deviation 0.15 eV, and the two spectra in barns per eV and atom, are below. Rows with next to no filled states are left out.

| Binding energy (eV) | Po s | Po p | Po d | At 1.5 keV | At 6 keV |
| --- | --- | --- | --- | --- | --- |
| -0.2 | 0.000 | 0.001 | 0.000 | 11.1 | 0.778 |
| 0.0 | 0.001 | 0.013 | 0.000 | 46.3 | 3.25 |
| 0.2 | 0.005 | 0.080 | 0.002 | 128 | 8.99 |
| 0.4 | 0.011 | 0.207 | 0.006 | 251 | 17.6 |
| 0.6 | 0.017 | 0.347 | 0.011 | 369 | 25.9 |
| 0.8 | 0.019 | 0.392 | 0.012 | 437 | 30.7 |
| 1.0 | 0.020 | 0.374 | 0.011 | 461 | 32.4 |
| 1.2 | 0.024 | 0.410 | 0.012 | 464 | 32.6 |
| 1.4 | 0.022 | 0.375 | 0.011 | 444 | 31.2 |
| 1.6 | 0.020 | 0.329 | 0.009 | 415 | 29.2 |
| 1.8 | 0.020 | 0.335 | 0.009 | 396 | 27.9 |
| 2.0 | 0.019 | 0.316 | 0.009 | 384 | 27.1 |
| 2.2 | 0.019 | 0.319 | 0.009 | 372 | 26.2 |
| 2.4 | 0.018 | 0.296 | 0.008 | 355 | 25.1 |
| 2.6 | 0.016 | 0.278 | 0.006 | 344 | 24.4 |
| 2.8 | 0.015 | 0.306 | 0.006 | 349 | 24.8 |
| 3.0 | 0.017 | 0.311 | 0.006 | 363 | 25.9 |
| 3.2 | 0.017 | 0.325 | 0.006 | 390 | 27.9 |
| 3.4 | 0.018 | 0.382 | 0.006 | 431 | 30.9 |
| 3.6 | 0.019 | 0.454 | 0.007 | 455 | 32.6 |
| 3.8 | 0.014 | 0.385 | 0.006 | 439 | 31.6 |
| 4.0 | 0.012 | 0.354 | 0.005 | 423 | 30.4 |
| 4.2 | 0.011 | 0.395 | 0.006 | 430 | 30.9 |
| 4.4 | 0.010 | 0.427 | 0.006 | 431 | 31 |
| 4.6 | 0.007 | 0.381 | 0.005 | 393 | 28.3 |
| 4.8 | 0.005 | 0.300 | 0.003 | 322 | 23.2 |
| 5.0 | 0.003 | 0.217 | 0.002 | 246 | 17.8 |
| 5.2 | 0.003 | 0.174 | 0.001 | 182 | 13.2 |
| 5.4 | 0.001 | 0.116 | 0.001 | 123 | 8.98 |
| 5.6 | 0.001 | 0.061 | 0.000 | 69.9 | 5.11 |
| 5.8 | 0.000 | 0.016 | 0.000 | 30 | 2.19 |
| 6.0 | 0.000 | 0.001 | 0.000 | 8.76 | 0.642 |
| 11.0 | 0.001 | 0.000 | 0.000 | 7.61 | 0.593 |
| 11.2 | 0.014 | 0.000 | 0.000 | 25.6 | 2 |
| 11.4 | 0.053 | 0.000 | 0.000 | 58.9 | 4.59 |
| 11.6 | 0.102 | 0.001 | 0.000 | 102 | 7.96 |
| 11.8 | 0.135 | 0.001 | 0.000 | 154 | 12 |
| 12.0 | 0.206 | 0.003 | 0.000 | 223 | 17.4 |
| 12.2 | 0.292 | 0.004 | 0.000 | 319 | 24.8 |
| 12.4 | 0.397 | 0.005 | 0.001 | 444 | 34.5 |
| 12.6 | 0.635 | 0.008 | 0.002 | 548 | 42.5 |
| 12.8 | 0.614 | 0.008 | 0.002 | 530 | 41 |
| 13.0 | 0.292 | 0.004 | 0.001 | 431 | 33.4 |
| 13.2 | 0.328 | 0.005 | 0.001 | 411 | 31.8 |
| 13.4 | 0.524 | 0.008 | 0.002 | 462 | 35.7 |
| 13.6 | 0.465 | 0.007 | 0.002 | 475 | 36.7 |
| 13.8 | 0.408 | 0.006 | 0.002 | 458 | 35.4 |
| 14.0 | 0.417 | 0.006 | 0.001 | 475 | 36.8 |
| 14.2 | 0.533 | 0.007 | 0.002 | 521 | 40.3 |
| 14.4 | 0.571 | 0.007 | 0.002 | 523 | 40.5 |
| 14.6 | 0.441 | 0.005 | 0.001 | 447 | 34.7 |
| 14.8 | 0.306 | 0.003 | 0.001 | 338 | 26.2 |
| 15.0 | 0.228 | 0.002 | 0.000 | 241 | 18.8 |
| 15.2 | 0.157 | 0.001 | 0.000 | 161 | 12.5 |
| 15.4 | 0.080 | 0.000 | 0.000 | 90.8 | 7.06 |
| 15.6 | 0.019 | 0.000 | 0.000 | 38.2 | 2.97 |
| 15.8 | 0.001 | 0.000 | 0.000 | 10.8 | 0.843 |
| 29.2 | 0.000 | 0.000 | 0.011 | 3580 | 149 |
| 29.4 | 0.000 | 0.000 | 0.668 | 16700 | 694 |
| 29.6 | 0.000 | 0.000 | 7.994 | 43900 | 1830 |
| 29.8 | 0.000 | 0.000 | 20.964 | 66600 | 2770 |
| 30.0 | 0.001 | 0.000 | 15.361 | 59000 | 2460 |
| 30.2 | 0.000 | 0.000 | 3.833 | 31100 | 1290 |
| 30.4 | 0.000 | 0.000 | 0.275 | 9750 | 406 |
| 30.6 | 0.000 | 0.000 | 0.004 | 1820 | 75.7 |

The peaks at 1.5 keV are below. A peak's place in LAK is the energy that has the same share of the electrons above it.

| Phase | Binding energy (eV) | In LAK (eV) | Height (b/eV per atom) | Made of |
| --- | --- | --- | --- | --- |
| Po | 1.1 ± <0.1 | 1.1 | 465 | Po p 84%, Po d 12% |
| Po | 3.6 ± 0.1 | 3.7 | 455 | Po p 90% |
| Po | 12.7 ± 0.2 | 12.9 | 557 | Po s 97% |
| Po | 14.3 ± 0.3 | 14.6 | 532 | Po s 97% |
| Po | 29.9 ± 0.5 | 30.4 | 67000 | Po d 100% |

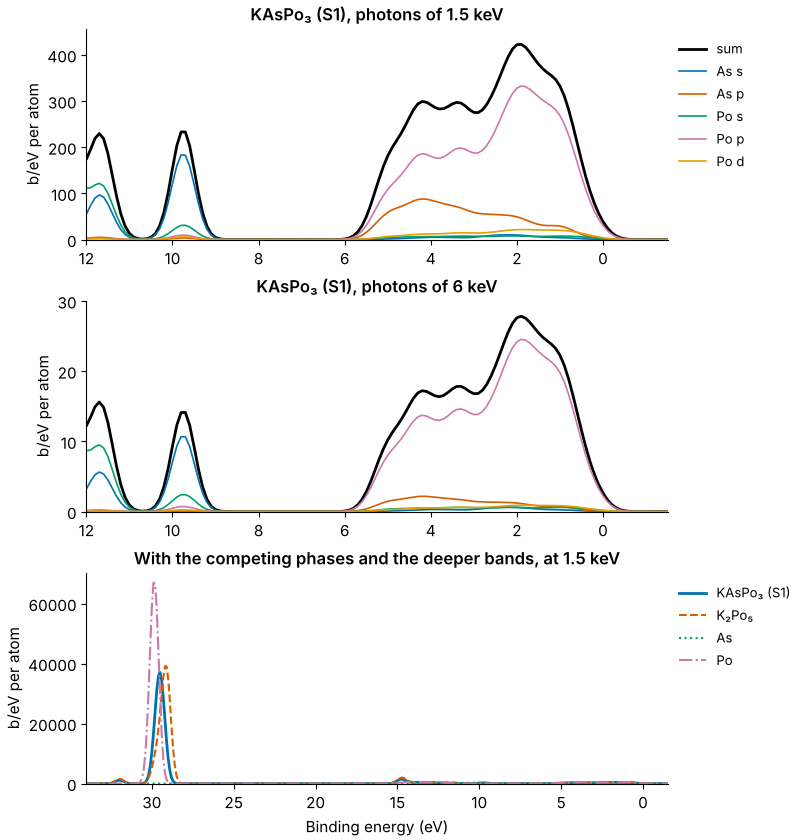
The valence photoemission of KAsPo3 (S1) in r²SCAN without spin–orbit coupling, by orbital at two photon energies, and beside its competing phases. Each crystal's energies are counted from its own valence top, or Fermi level if it has no gap, and lines are drawn 0.6 eV wide. The first two panels are scaled to the upper band, so a deeper peak may run off them.

## Wall times

Each is the whole time from the start to the converged result. Like runs can differ several times over from one machine to another.

```
VASP, r²SCAN, valence states, KAsPo3 (S1), 10 atoms, 500 eV, 6×6×4 k-points: 4.0 min on 16 virtual CPU cores (AMD EPYC)
VASP, LAK, valence states, KAsPo3 (S1), 10 atoms, 500 eV, 6×6×4 k-points: 3.7 min on 16 virtual CPU cores (AMD EPYC)
VASP, r²SCAN, valence states, K2Po5, 14 atoms, 500 eV, 5×5×4 k-points: 4.2 min on 16 virtual CPU cores (AMD EPYC)
VASP, LAK, valence states, K2Po5, 14 atoms, 500 eV, 5×5×4 k-points: 4.4 min on 16 virtual CPU cores (AMD EPYC)
VASP, r²SCAN, valence states, As, 2 atoms, 500 eV, 12×13×11 k-points: 0.67 min on 16 virtual CPU cores (AMD EPYC)
VASP, LAK, valence states, As, 2 atoms, 500 eV, 12×13×11 k-points: 1.2 min on 16 virtual CPU cores (AMD EPYC)
VASP, r²SCAN, valence states, Po, 3 atoms, 500 eV, 10×10×6 k-points: 0.85 min on 16 virtual CPU cores (AMD EPYC)
VASP, LAK, valence states, Po, 3 atoms, 500 eV, 10×10×6 k-points: 1.3 min on 16 virtual CPU cores (AMD EPYC)
```
